# The statistical mechanics of Na5Zn3CuSi3Se3Cl18

The nominal charges in Na5Zn3CuSi3Se3Cl18 are Na +1, Zn +2, Cu +1, Si +4, Se -2 and Cl -1. This works out the orderings within each of its polymorphs, which polymorph is lowest at each temperature, and whether it would split into other compounds. These energies come from a learned interatomic potential, not from DFT, and are for static structures at zero pressure. Heights are in meV per atom above the lowest state that the search found. A structure is given by its space group, its conventional cell in Å and degrees, and one atom of each site, with its Wyckoff position and fractional coordinates. Wave vectors and meshes refer to the primitive cell that was calculated, which isn't always the one printed. An atom's neighbours are those within 1.2 times the distance of its nearest, with each distance scaled by the two atoms' covalent radii, and any within the sum of those radii.

## Exchanges

The energy in eV to exchange two atoms and relax, from the cheapest to the dearest exchange tried:
In S1, in a cell of 33 atoms: Na with Si, 0.36 to 5.16; Na with Cu, 0.47 to 0.79; Na with Zn, 0.34 to 1.82; Si with Cu, 0.91 to 4.45; Si with Zn, 0.69 to 1.94; Cl with Se, 0.52 to 1.96; Cu with Zn, 0.76 to 1.07.
In S2, in a cell of 33 atoms: Na with Si, 3.77 to 6.56; Na with Cu, 0.19 to 0.63; Na with Zn, 0.64 to 1.47; Si with Cu, 1.32 to 4.48; Si with Zn, 0.60 to 1.98; Cl with Se, 0.65 to 2.45; Cu with Zn, 0.63 to 1.06.
In S3, in a cell of 33 atoms: Na with Si, 1.86 to 5.59; Na with Cu, 0.23 to 0.59; Na with Zn, 0.43 to 1.45; Si with Cu, 1.41 to 3.68; Si with Zn, 0.58 to 1.71; Cl with Se, 0.76 to 2.54; Cu with Zn, 0.38 to 0.81.
In S1155, in a cell of 33 atoms: Na with Si, 3.25 to 4.62; Na with Cu, -0.16 to 0.34; Na with Zn, 0.25 to 2.03; Si with Cu, 0.37 to 4.22; Si with Zn, -0.03 to 2.92; Cl with Se, 0.37 to 1.46; Cu with Zn, 0.26 to 0.48.

## Framework F1

Framework F1 was taken from state S1. In its cell of 33 atoms, Na and Cu share sites, which gives 6 arrangements. With the shared sites taken as alike it has space group P1, and 1 symmetry operations map the cell on itself. Symmetry leaves 6 distinct ones, and all were relaxed.

At 300 K, kT = 0.02585 eV. For F1, the 6 largest terms g exp(−ΔE/kT), with ΔE in eV for the cell of 33 atoms above its lowest ordering, and g the number of arrangements that an ordering stands for:
1 × exp(−0.0000/0.02585) = 1
1 × exp(−0.4810/0.02585) = 8.307e-09
1 × exp(−0.5498/0.02585) = 5.809e-10
1 × exp(−0.6726/0.02585) = 5.027e-12
1 × exp(−0.7141/0.02585) = 1.008e-12
1 × exp(−0.7508/0.02585) = 2.44e-13
Z = 1, so F = −kT ln Z = 0.0000 eV for the cell, or 0.00 meV/atom. The mean ΔE is 0.0000 eV, so S = ln Z + ⟨ΔE⟩/kT = 0.000 + 0.000 = 0.000 k for the cell, against ln 6 = 1.792 k for a random arrangement.

At 900 K, kT = 0.07756 eV. For F1, the 6 largest terms g exp(−ΔE/kT), with ΔE in eV for the cell of 33 atoms above its lowest ordering, and g the number of arrangements that an ordering stands for:
1 × exp(−0.0000/0.07756) = 1
1 × exp(−0.4810/0.07756) = 0.002025
1 × exp(−0.5498/0.07756) = 0.0008344
1 × exp(−0.6726/0.07756) = 0.0001713
1 × exp(−0.7141/0.07756) = 0.0001003
1 × exp(−0.7508/0.07756) = 6.249e-05
Z = 1.003, so F = −kT ln Z = -0.0002 eV for the cell, or -0.01 meV/atom. The mean ΔE is 0.0017 eV, so S = ln Z + ⟨ΔE⟩/kT = 0.003 + 0.021 = 0.025 k for the cell, against ln 6 = 1.792 k for a random arrangement.

For F1 against temperature: the mean energy and the free energy of the arrangements (meV/atom above the lowest state, without vibrations), their entropy and heat capacity (k per atom), the lowest ordering's share, and the Warren–Cowley parameters of nearest shared sites (Na-Cu), which are negative where unlike neighbours are commoner than by chance. Where the atoms' sizes differ much, that shell can miss the longer bonds, and since the parameters are normalised by the overall composition they can then pass their usual bounds. An ordering's symmetry copies count as arrangements here. A random arrangement's entropy is 0.054 k per atom.
100 K: E 0.0, F 0.0, S 0.000, C 0.000, lowest 100%, α 1.00
200 K: E 0.0, F 0.0, S 0.000, C 0.000, lowest 100%, α 1.00
300 K: E 0.0, F 0.0, S 0.000, C 0.000, lowest 100%, α 1.00
450 K: E 0.0, F 0.0, S 0.000, C 0.000, lowest 100%, α 1.00
600 K: E 0.0, F 0.0, S 0.000, C 0.000, lowest 100%, α 1.00
750 K: E 0.0, F 0.0, S 0.000, C 0.002, lowest 100%, α 1.00
900 K: E +0.1, F 0.0, S 0.001, C 0.004, lowest 100%, α 1.00
1050 K: E +0.1, F 0.0, S 0.002, C 0.009, lowest 99%, α 0.99
1200 K: E +0.3, F -0.1, S 0.003, C 0.014, lowest 98%, α 0.98
1500 K: E +0.8, F -0.2, S 0.008, C 0.026, lowest 95%, α 0.94
1800 K: E +1.6, F -0.5, S 0.014, C 0.036, lowest 91%, α 0.88

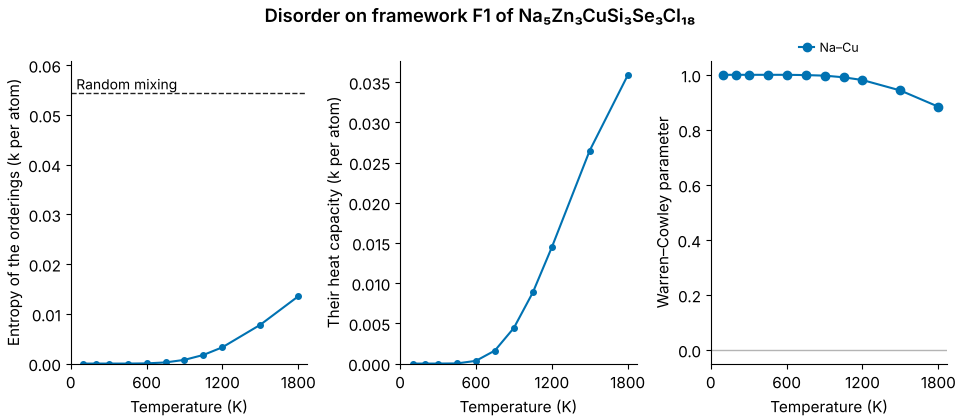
The orderings of framework F1 in equilibrium, without vibrations. Their entropy is 0.000 k per atom at 300 K and 0.001 at 900 K, against 0.054 for random mixing. A negative Warren–Cowley parameter means that unlike neighbours are commoner than by chance.

The lowest ordering of F1:
P1; a 6.838, b 9.627, c 13.390, α 95.4, β 102.1, γ 97.9
Na 0.447 0.875 0.265
Na 0.966 0.433 0.671
Na 0.731 0.941 0.613
Na 0.210 0.091 0.490
Na 0.120 0.362 0.299
Zn 0.754 0.226 0.426
Zn 0.993 0.950 0.132
Zn 0.218 0.872 0.680
Si 0.484 0.676 0.844
Si 0.665 0.524 0.302
Si 0.113 0.226 0.958
Cu 0.422 0.969 0.972
Se 0.078 0.996 0.968
Se 0.525 0.900 0.816
Se 0.662 0.299 0.257
Cl 0.572 0.616 0.173
Cl 0.417 0.538 0.710
Cl 0.737 0.628 0.933
Cl 0.251 0.632 0.915
Cl 0.386 0.295 0.928
Cl 0.085 0.356 0.084
Cl 0.886 0.273 0.845
Cl 0.777 0.989 0.414
Cl 0.083 0.343 0.496
Cl 0.605 0.255 0.562
Cl 0.111 0.087 0.679
Cl 0.934 0.714 0.669
Cl 0.337 0.848 0.531
Cl 0.092 0.741 0.156
Cl 0.192 0.090 0.279
Cl 0.659 0.973 0.123
Cl 0.936 0.636 0.380
Cl 0.466 0.565 0.394
Na has 5 or 6 Se/Cl at 2.65–3.35 Å (uncounted ones from 3.27); Zn has 4 Se/Cl at 2.24–2.46 Å; Cu has 3 Se/Cl at 2.30–2.40 Å; Si has 4 Se/Cl at 2.02–2.22 Å.
Volume 25.65 Å³/atom. Energy 0.0 meV/atom.

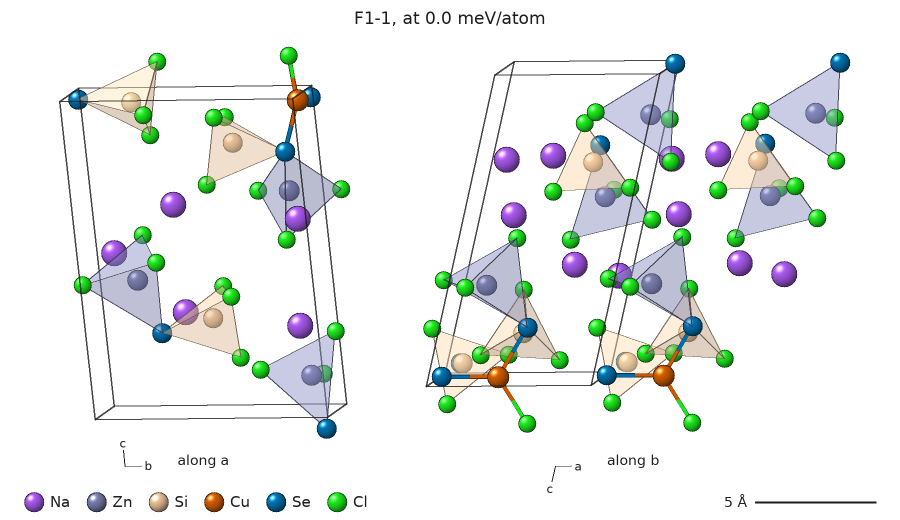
F1-1, at 0.0 meV/atom, seen along a (left) and along b (right), with its conventional cell outlined. Polyhedra are drawn round Zn and Si, and the bonds of Na are left out.

The special quasirandom structure of F1, relaxed:
P1; a 6.974, b 9.761, c 13.393, α 96.6, β 104.0, γ 99.1
Na 0.497 0.061 0.989
Na 0.954 0.425 0.673
Na 0.716 0.900 0.606
Na 0.204 0.089 0.492
Na 0.105 0.381 0.311
Zn 0.732 0.215 0.421
Zn 0.028 0.970 0.149
Zn 0.216 0.860 0.670
Si 0.495 0.685 0.844
Si 0.657 0.502 0.287
Si 0.087 0.233 0.962
Cu 0.492 0.885 0.261
Se 0.069 0.011 0.977
Se 0.536 0.896 0.801
Se 0.655 0.278 0.248
Cl 0.556 0.582 0.156
Cl 0.409 0.529 0.717
Cl 0.751 0.645 0.935
Cl 0.274 0.657 0.921
Cl 0.356 0.311 0.932
Cl 0.058 0.369 0.084
Cl 0.864 0.266 0.840
Cl 0.739 0.975 0.406
Cl 0.060 0.333 0.500
Cl 0.590 0.256 0.554
Cl 0.093 0.065 0.675
Cl 0.939 0.696 0.660
Cl 0.317 0.843 0.519
Cl 0.181 0.781 0.176
Cl 0.188 0.127 0.294
Cl 0.689 0.931 0.130
Cl 0.935 0.620 0.360
Cl 0.484 0.551 0.386
Na has 4 to 6 Se/Cl at 2.62–3.16 Å; Zn has 4 Se/Cl at 2.25–2.46 Å; Cu has 3 Cl at 2.21–2.51 Å; Si has 4 Se/Cl at 2.02–2.20 Å.
Volume 26.13 Å³/atom. Energy +16.6 meV/atom.

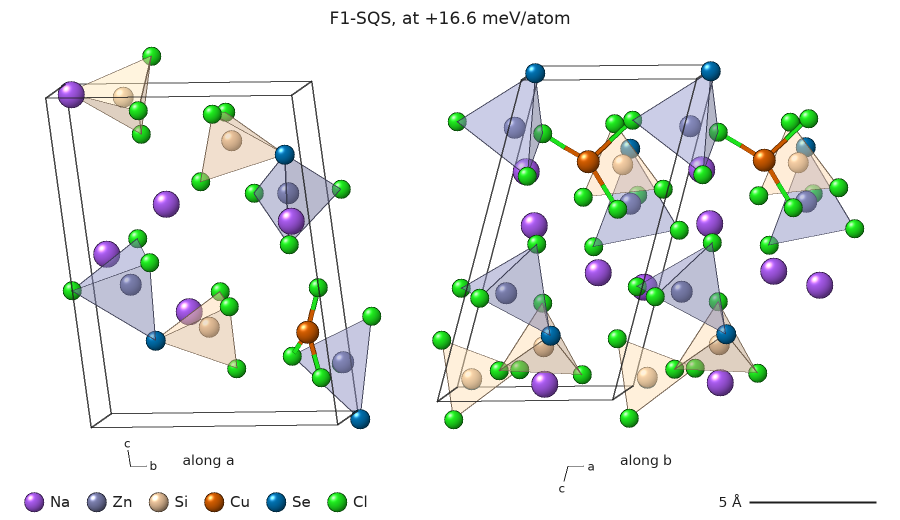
F1-SQS, at +16.6 meV/atom, seen along a (left) and along b (right), with its conventional cell outlined. Polyhedra are drawn round Zn and Si, and the bonds of Na are left out.

## Framework F2

Framework F2 was taken from state S2. In its cell of 33 atoms, Na and Cu share sites, which gives 6 arrangements. With the shared sites taken as alike it has space group P1, and 1 symmetry operations map the cell on itself. Symmetry leaves 6 distinct ones, and all were relaxed. In 2 the atoms left the framework as they relaxed.

At 300 K, kT = 0.02585 eV. For F2, the 6 largest terms g exp(−ΔE/kT), with ΔE in eV for the cell of 33 atoms above its lowest ordering, and g the number of arrangements that an ordering stands for:
1 × exp(−0.0000/0.02585) = 1
1 × exp(−0.0726/0.02585) = 0.06023
1 × exp(−0.2685/0.02585) = 3.087e-05
1 × exp(−0.4412/0.02585) = 3.878e-08
1 × exp(−0.5009/0.02585) = 3.852e-09
1 × exp(−0.6355/0.02585) = 2.105e-11
Z = 1.06, so F = −kT ln Z = -0.0015 eV for the cell, or -0.05 meV/atom. The mean ΔE is 0.0041 eV, so S = ln Z + ⟨ΔE⟩/kT = 0.059 + 0.160 = 0.218 k for the cell, against ln 6 = 1.792 k for a random arrangement.

At 900 K, kT = 0.07756 eV. For F2, the 6 largest terms g exp(−ΔE/kT), with ΔE in eV for the cell of 33 atoms above its lowest ordering, and g the number of arrangements that an ordering stands for:
1 × exp(−0.0000/0.07756) = 1
1 × exp(−0.0726/0.07756) = 0.392
1 × exp(−0.2685/0.07756) = 0.03137
1 × exp(−0.4412/0.07756) = 0.003385
1 × exp(−0.5009/0.07756) = 0.001568
1 × exp(−0.6355/0.07756) = 0.0002761
Z = 1.429, so F = −kT ln Z = -0.0277 eV for the cell, or -0.84 meV/atom. The mean ΔE is 0.0275 eV, so S = ln Z + ⟨ΔE⟩/kT = 0.357 + 0.355 = 0.712 k for the cell, against ln 6 = 1.792 k for a random arrangement.

For F2 against temperature: the mean energy and the free energy of the arrangements (meV/atom above the lowest state, without vibrations), their entropy and heat capacity (k per atom), the lowest ordering's share, and the Warren–Cowley parameters of nearest shared sites (Na-Cu), which are negative where unlike neighbours are commoner than by chance. Where the atoms' sizes differ much, that shell can miss the longer bonds, and since the parameters are normalised by the overall composition they can then pass their usual bounds. An ordering's symmetry copies count as arrangements here. A random arrangement's entropy is 0.054 k per atom.
100 K: E +3.6, F +3.6, S 0.000, C 0.000, lowest 100%, α -0.03
200 K: E +3.6, F +3.6, S 0.002, C 0.008, lowest 99%, α -0.04; 1.5% has left the framework
300 K: E +3.7, F +3.5, S 0.007, C 0.013, lowest 94%, α -0.09; 5.7% has left the framework
450 K: E +3.9, F +3.4, S 0.012, C 0.013, lowest 87%, α -0.17; 13% has left the framework
600 K: E +4.0, F +3.2, S 0.016, C 0.013, lowest 80%, α -0.23; 20% has left the framework
750 K: E +4.2, F +3.0, S 0.019, C 0.014, lowest 75%, α -0.28; 24% has left the framework
900 K: E +4.4, F +2.7, S 0.022, C 0.016, lowest 70%, α -0.31; 28% has left the framework
1050 K: E +4.6, F +2.4, S 0.024, C 0.017, lowest 66%, α -0.33; 30% has left the framework
1200 K: E +4.9, F +2.1, S 0.027, C 0.019, lowest 63%, α -0.35; 32% has left the framework
1500 K: E +5.4, F +1.4, S 0.031, C 0.021, lowest 57%, α -0.36; 34% has left the framework
1800 K: E +5.9, F +0.5, S 0.035, C 0.021, lowest 52%, α -0.36; 36% has left the framework

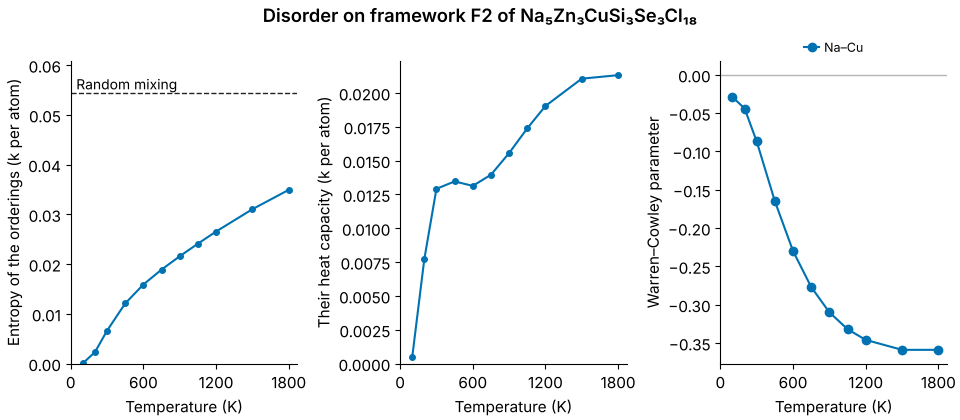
The orderings of framework F2 in equilibrium, without vibrations. Their entropy is 0.007 k per atom at 300 K and 0.022 at 900 K, against 0.054 for random mixing. A negative Warren–Cowley parameter means that unlike neighbours are commoner than by chance; up to 36% of the weight is on orderings that left the framework.

The lowest ordering of F2:
P1; a 6.595, b 11.543, c 11.909, α 90.0, β 104.1, γ 94.5
Na 0.745 0.359 0.945
Na 0.618 0.011 0.912
Na 0.472 0.563 0.546
Na 0.843 0.679 0.937
Na 0.429 0.667 0.151
Zn 0.784 0.470 0.293
Zn 0.120 0.147 0.995
Zn 0.290 0.626 0.842
Si 0.133 0.839 0.630
Si 0.755 0.248 0.488
Si 0.036 0.920 0.186
Cu 0.281 0.332 0.286
Se 0.061 0.933 0.006
Se 0.992 0.687 0.701
Se 0.619 0.276 0.301
Cl 0.053 0.202 0.512
Cl 0.403 0.807 0.581
Cl 0.925 0.892 0.489
Cl 0.221 0.983 0.737
Cl 0.750 0.957 0.207
Cl 0.261 0.015 0.302
Cl 0.074 0.749 0.235
Cl 0.707 0.520 0.101
Cl 0.650 0.620 0.368
Cl 0.142 0.476 0.368
Cl 0.498 0.779 0.950
Cl 0.529 0.525 0.782
Cl 0.146 0.531 0.976
Cl 0.870 0.184 0.833
Cl 0.021 0.251 0.133
Cl 0.453 0.192 0.988
Cl 0.583 0.122 0.549
Cl 0.778 0.393 0.593
Na has 5 or 6 Se/Cl at 2.66–3.19 Å; Zn has 4 Se/Cl at 2.24–2.48 Å; Cu has 3 Se/Cl at 2.29–2.33 Å; Si has 4 Se/Cl at 2.02–2.22 Å.
Volume 26.56 Å³/atom. Energy +3.6 meV/atom.

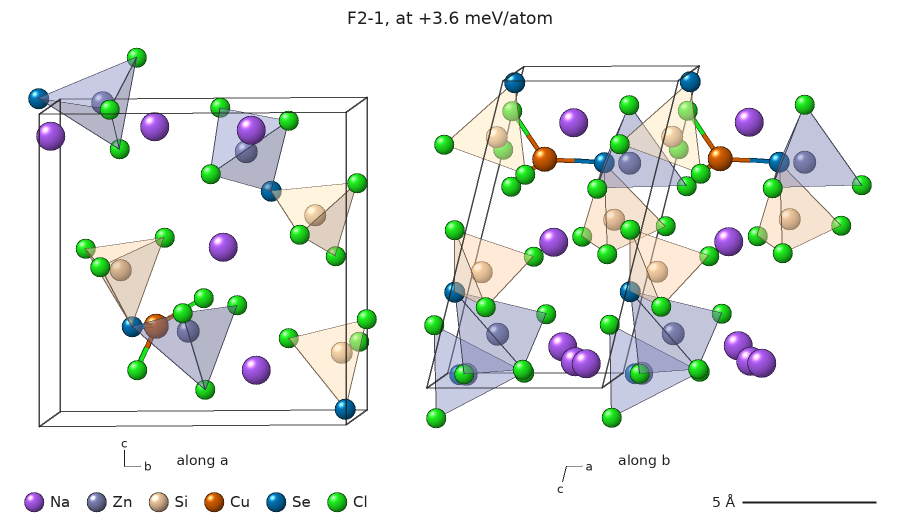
F2-1, at +3.6 meV/atom, seen along a (left) and along b (right), with its conventional cell outlined. Polyhedra are drawn round Zn and Si, and the bonds of Na are left out.

The special quasirandom structure of F2, relaxed:
P1; a 6.744, b 11.734, c 11.774, α 89.7, β 86.7, γ 75.4
Na 0.272 0.935 0.348
Na 0.363 0.908 0.013
Na 0.535 0.544 0.571
Na 0.116 0.960 0.687
Na 0.806 0.340 0.249
Zn 0.201 0.292 0.470
Zn 0.879 0.979 0.145
Zn 0.661 0.852 0.645
Si 0.865 0.625 0.835
Si 0.261 0.488 0.262
Si 0.958 0.181 0.928
Cu 0.577 0.162 0.588
Se 0.916 0.002 0.938
Se 0.974 0.709 0.686
Se 0.377 0.298 0.286
Cl 0.986 0.533 0.187
Cl 0.613 0.561 0.806
Cl 0.092 0.488 0.882
Cl 0.771 0.729 0.977
Cl 0.224 0.199 0.990
Cl 0.726 0.306 0.010
Cl 0.957 0.230 0.761
Cl 0.249 0.097 0.516
Cl 0.387 0.342 0.617
Cl 0.865 0.390 0.471
Cl 0.459 0.951 0.791
Cl 0.442 0.785 0.536
Cl 0.796 0.993 0.548
Cl 0.136 0.817 0.179
Cl 0.963 0.113 0.259
Cl 0.559 0.961 0.189
Cl 0.468 0.547 0.159
Cl 0.213 0.589 0.407
Na has 5 or 6 Se/Cl at 2.61–3.32 Å (uncounted ones from 3.19); Zn has 4 Se/Cl at 2.25–2.47 Å; Cu has 2 Cl at 2.19–2.20 Å; Si has 4 Se/Cl at 2.03–2.19 Å.
Volume 27.27 Å³/atom. Energy +18.7 meV/atom.

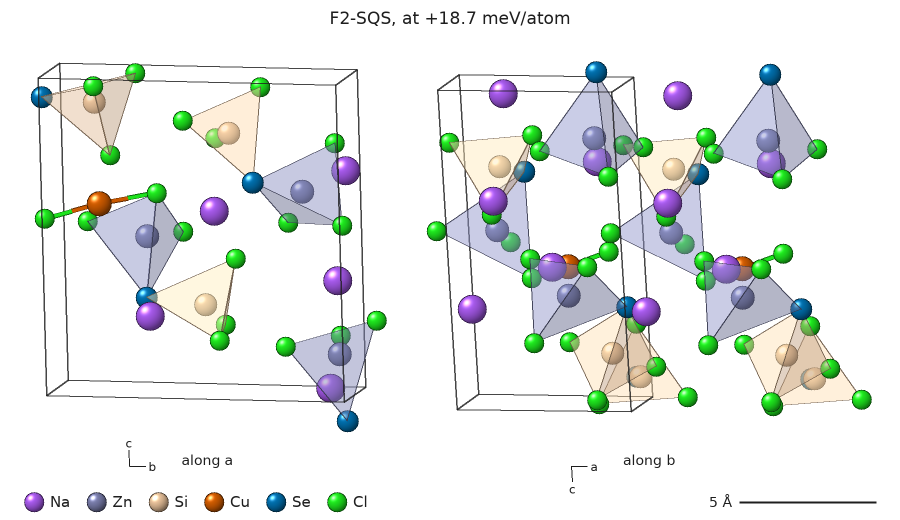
F2-SQS, at +18.7 meV/atom, seen along a (left) and along b (right), with its conventional cell outlined. Polyhedra are drawn round Zn and Si, and the bonds of Na are left out.

## Framework F3

Framework F3 was taken from state S3. In its cell of 33 atoms, Na and Cu share sites, which gives 6 arrangements. With the shared sites taken as alike it has space group P1, and 1 symmetry operations map the cell on itself. Symmetry leaves 6 distinct ones, and all were relaxed. In 2 the atoms left the framework as they relaxed.

At 300 K, kT = 0.02585 eV. For F3, the 6 largest terms g exp(−ΔE/kT), with ΔE in eV for the cell of 33 atoms above its lowest ordering, and g the number of arrangements that an ordering stands for:
1 × exp(−0.0000/0.02585) = 1
1 × exp(−0.2288/0.02585) = 0.0001434
1 × exp(−0.2346/0.02585) = 0.0001145
1 × exp(−0.3383/0.02585) = 2.078e-06
1 × exp(−0.4123/0.02585) = 1.185e-07
1 × exp(−0.5858/0.02585) = 1.441e-10
Z = 1, so F = −kT ln Z = 0.0000 eV for the cell, or 0.00 meV/atom. The mean ΔE is 0.0001 eV, so S = ln Z + ⟨ΔE⟩/kT = 0.000 + 0.002 = 0.003 k for the cell, against ln 6 = 1.792 k for a random arrangement.

At 900 K, kT = 0.07756 eV. For F3, the 6 largest terms g exp(−ΔE/kT), with ΔE in eV for the cell of 33 atoms above its lowest ordering, and g the number of arrangements that an ordering stands for:
1 × exp(−0.0000/0.07756) = 1
1 × exp(−0.2288/0.07756) = 0.05234
1 × exp(−0.2346/0.07756) = 0.04856
1 × exp(−0.3383/0.07756) = 0.01276
1 × exp(−0.4123/0.07756) = 0.004911
1 × exp(−0.5858/0.07756) = 0.0005243
Z = 1.119, so F = −kT ln Z = -0.0087 eV for the cell, or -0.26 meV/atom. The mean ΔE is 0.0268 eV, so S = ln Z + ⟨ΔE⟩/kT = 0.113 + 0.346 = 0.458 k for the cell, against ln 6 = 1.792 k for a random arrangement.

For F3 against temperature: the mean energy and the free energy of the arrangements (meV/atom above the lowest state, without vibrations), their entropy and heat capacity (k per atom), the lowest ordering's share, and the Warren–Cowley parameters of nearest shared sites (Na-Cu), which are negative where unlike neighbours are commoner than by chance. Where the atoms' sizes differ much, that shell can miss the longer bonds, and since the parameters are normalised by the overall composition they can then pass their usual bounds. An ordering's symmetry copies count as arrangements here. A random arrangement's entropy is 0.054 k per atom.
100 K: E +3.6, F +3.6, S 0.000, C 0.000, lowest 100%, α -0.20
200 K: E +3.6, F +3.6, S 0.000, C 0.000, lowest 100%, α -0.20
300 K: E +3.6, F +3.6, S 0.000, C 0.001, lowest 100%, α -0.20
450 K: E +3.6, F +3.6, S 0.001, C 0.006, lowest 99%, α -0.20
600 K: E +3.8, F +3.6, S 0.004, C 0.016, lowest 98%, α -0.19
750 K: E +4.1, F +3.5, S 0.009, C 0.025, lowest 94%, α -0.17
900 K: E +4.4, F +3.3, S 0.014, C 0.032, lowest 89%, α -0.15
1050 K: E +4.9, F +3.1, S 0.019, C 0.035, lowest 84%, α -0.14; 1.0% has left the framework
1200 K: E +5.3, F +2.9, S 0.024, C 0.036, lowest 79%, α -0.13; 1.7% has left the framework
1500 K: E +6.2, F +2.1, S 0.032, C 0.033, lowest 69%, α -0.11; 3.6% has left the framework
1800 K: E +7.0, F +1.2, S 0.037, C 0.028, lowest 60%, α -0.10; 5.6% has left the framework

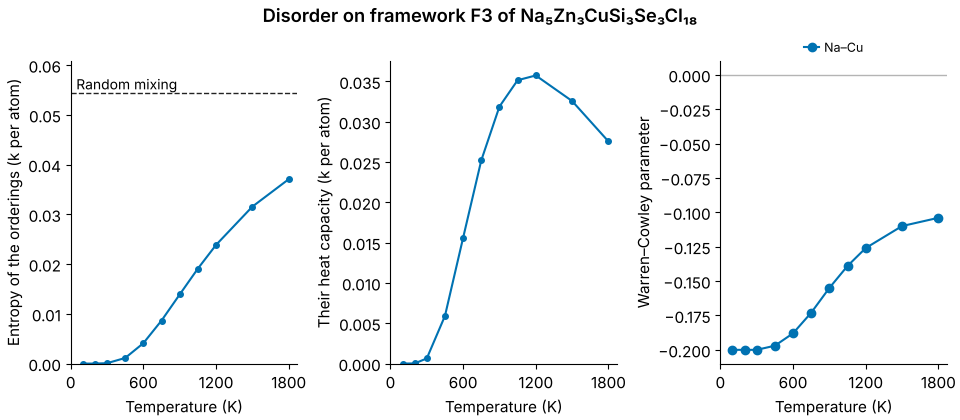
The orderings of framework F3 in equilibrium, without vibrations. Their entropy is 0.000 k per atom at 300 K and 0.014 at 900 K, against 0.054 for random mixing. A negative Warren–Cowley parameter means that unlike neighbours are commoner than by chance.

The lowest ordering of F3:
P1; a 6.541, b 11.633, c 11.722, α 93.2, β 97.5, γ 97.5
Na 0.263 0.069 0.639
Na 0.428 0.087 0.997
Na 0.610 0.445 0.463
Na 0.171 0.034 0.322
Na 0.636 0.817 0.370
Zn 0.244 0.701 0.527
Zn 0.913 0.027 0.848
Zn 0.688 0.145 0.373
Si 0.697 0.355 0.168
Si 0.399 0.510 0.740
Si 0.902 0.827 0.070
Cu 0.757 0.744 0.670
Se 0.996 0.013 0.057
Se 0.896 0.319 0.325
Se 0.426 0.700 0.722
Cl 0.332 0.477 0.900
Cl 0.715 0.528 0.157
Cl 0.776 0.286 0.018
Cl 0.385 0.295 0.162
Cl 0.042 0.713 0.981
Cl 0.590 0.778 0.031
Cl 0.979 0.796 0.242
Cl 0.344 0.891 0.489
Cl 0.362 0.602 0.382
Cl 0.886 0.663 0.509
Cl 0.526 0.011 0.227
Cl 0.432 0.207 0.469
Cl 0.891 0.032 0.475
Cl 0.138 0.184 0.823
Cl 0.025 0.884 0.739
Cl 0.570 0.022 0.803
Cl 0.667 0.442 0.719
Cl 0.173 0.418 0.621
Na has 5 or 6 Se/Cl at 2.68–3.15 Å; Zn has 4 Se/Cl at 2.24–2.46 Å; Cu has 3 Se/Cl at 2.26–2.37 Å; Si has 4 Se/Cl at 2.02–2.22 Å.
Volume 26.50 Å³/atom. Energy +3.6 meV/atom.

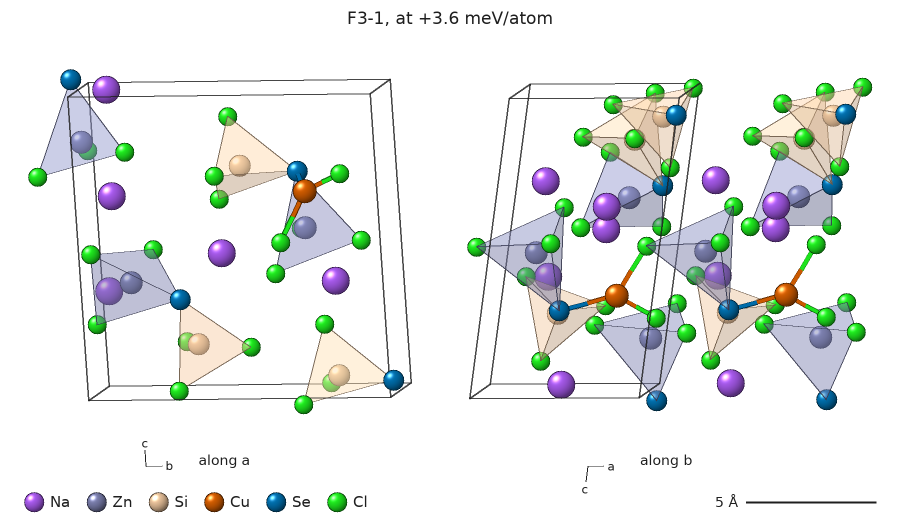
F3-1, at +3.6 meV/atom, seen along a (left) and along b (right), with its conventional cell outlined. Polyhedra are drawn round Zn and Si, and the bonds of Na are left out.

The special quasirandom structure of F3, relaxed:
P1; a 6.480, b 11.730, c 11.902, α 94.5, β 94.0, γ 97.1
Na 0.743 0.362 0.932
Na 0.589 0.006 0.888
Na 0.799 0.684 0.982
Na 0.248 0.494 0.136
Na 0.113 0.259 0.335
Zn 0.736 0.481 0.321
Zn 0.102 0.154 0.978
Zn 0.322 0.632 0.829
Si 0.334 0.836 0.629
Si 0.616 0.266 0.506
Si 0.107 0.932 0.170
Cu 0.322 0.594 0.505
Se 0.998 0.949 0.995
Se 0.142 0.670 0.652
Se 0.599 0.280 0.322
Cl 0.691 0.108 0.538
Cl 0.310 0.867 0.464
Cl 0.233 0.973 0.717
Cl 0.645 0.845 0.679
Cl 0.959 0.019 0.291
Cl 0.416 0.981 0.208
Cl 0.042 0.762 0.202
Cl 0.663 0.518 0.135
Cl 0.642 0.620 0.441
Cl 0.103 0.495 0.347
Cl 0.453 0.788 0.951
Cl 0.586 0.527 0.810
Cl 0.085 0.536 0.936
Cl 0.902 0.179 0.821
Cl 0.010 0.283 0.114
Cl 0.451 0.194 0.982
Cl 0.333 0.281 0.570
Cl 0.833 0.385 0.596
Na has 4 or 6 Se/Cl at 2.64–3.36 Å; Zn has 4 Se/Cl at 2.24–2.45 Å; Cu has 3 Se/Cl at 2.25–2.40 Å; Si has 4 Se/Cl at 2.02–2.22 Å.
Volume 27.03 Å³/atom. Energy +7.7 meV/atom.

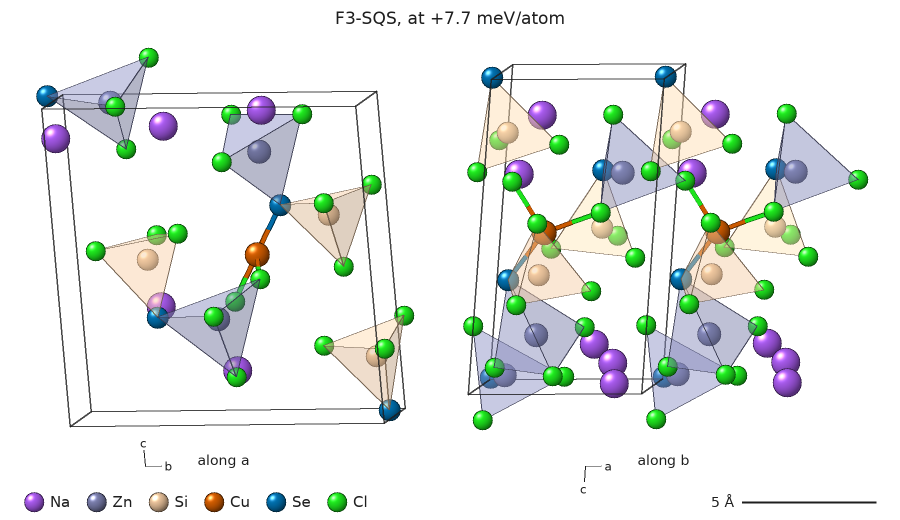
F3-SQS, at +7.7 meV/atom, seen along a (left) and along b (right), with its conventional cell outlined. Polyhedra are drawn round Zn and Si, and the bonds of Na are left out.

## Framework F4

Framework F4 was taken from state S1155. In its cell of 33 atoms, Na and Cu share sites, which gives 6 arrangements. With the shared sites taken as alike it has space group P1, and 1 symmetry operations map the cell on itself. Symmetry leaves 6 distinct ones, and all were relaxed. In 1 the atoms left the framework as they relaxed.

At 300 K, kT = 0.02585 eV. For F4, the 6 largest terms g exp(−ΔE/kT), with ΔE in eV for the cell of 33 atoms above its lowest ordering, and g the number of arrangements that an ordering stands for:
1 × exp(−0.0000/0.02585) = 1
1 × exp(−0.1588/0.02585) = 0.002152
1 × exp(−0.1615/0.02585) = 0.001933
1 × exp(−0.3145/0.02585) = 5.216e-06
1 × exp(−0.4019/0.02585) = 1.769e-07
1 × exp(−0.5005/0.02585) = 3.901e-09
Z = 1.004, so F = −kT ln Z = -0.0001 eV for the cell, or 0.00 meV/atom. The mean ΔE is 0.0007 eV, so S = ln Z + ⟨ΔE⟩/kT = 0.004 + 0.025 = 0.029 k for the cell, against ln 6 = 1.792 k for a random arrangement.

At 900 K, kT = 0.07756 eV. For F4, the 6 largest terms g exp(−ΔE/kT), with ΔE in eV for the cell of 33 atoms above its lowest ordering, and g the number of arrangements that an ordering stands for:
1 × exp(−0.0000/0.07756) = 1
1 × exp(−0.1588/0.07756) = 0.1291
1 × exp(−0.1615/0.07756) = 0.1246
1 × exp(−0.3145/0.07756) = 0.01734
1 × exp(−0.4019/0.07756) = 0.005614
1 × exp(−0.5005/0.07756) = 0.001574
Z = 1.278, so F = −kT ln Z = -0.0190 eV for the cell, or -0.58 meV/atom. The mean ΔE is 0.0384 eV, so S = ln Z + ⟨ΔE⟩/kT = 0.245 + 0.495 = 0.741 k for the cell, against ln 6 = 1.792 k for a random arrangement.

For F4 against temperature: the mean energy and the free energy of the arrangements (meV/atom above the lowest state, without vibrations), their entropy and heat capacity (k per atom), the lowest ordering's share, and the Warren–Cowley parameters of nearest shared sites (Na-Cu), which are negative where unlike neighbours are commoner than by chance. Where the atoms' sizes differ much, that shell can miss the longer bonds, and since the parameters are normalised by the overall composition they can then pass their usual bounds. An ordering's symmetry copies count as arrangements here. A random arrangement's entropy is 0.054 k per atom.
100 K: E +30.1, F +30.1, S 0.000, C 0.000, lowest 100%, α -0.20; 100% has left the framework
200 K: E +30.1, F +30.1, S 0.000, C 0.000, lowest 100%, α -0.20; 100% has left the framework
300 K: E +30.1, F +30.1, S 0.001, C 0.005, lowest 100%, α -0.20; 100% has left the framework
450 K: E +30.2, F +30.0, S 0.005, C 0.016, lowest 97%, α -0.20; 97% has left the framework
600 K: E +30.5, F +29.9, S 0.011, C 0.025, lowest 91%, α -0.20; 91% has left the framework
750 K: E +30.8, F +29.7, S 0.017, C 0.029, lowest 85%, α -0.20; 85% has left the framework
900 K: E +31.2, F +29.5, S 0.022, C 0.030, lowest 78%, α -0.20; 78% has left the framework
1050 K: E +31.6, F +29.2, S 0.027, C 0.029, lowest 72%, α -0.20; 72% has left the framework
1200 K: E +32.0, F +28.8, S 0.031, C 0.028, lowest 67%, α -0.20; 67% has left the framework
1500 K: E +32.7, F +27.9, S 0.037, C 0.024, lowest 58%, α -0.21; 58% has left the framework
1800 K: E +33.2, F +26.9, S 0.041, C 0.020, lowest 51%, α -0.21; 51% has left the framework

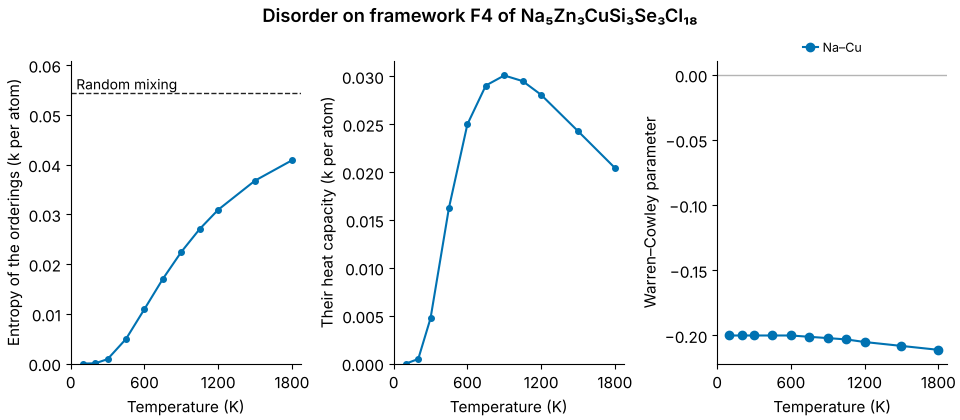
The orderings of framework F4 in equilibrium, without vibrations. Their entropy is 0.001 k per atom at 300 K and 0.022 at 900 K, against 0.054 for random mixing. A negative Warren–Cowley parameter means that unlike neighbours are commoner than by chance; up to 100% of the weight is on orderings that left the framework.

The lowest ordering of F4:
P1; a 5.917, b 7.822, c 19.683, α 90.3, β 97.0, γ 96.6
Na 0.388 0.569 0.113
Na 0.630 0.063 0.272
Na 0.657 0.471 0.467
Na 0.596 0.981 0.578
Na 0.449 0.913 0.916
Zn 0.547 0.026 0.093
Zn 0.032 0.031 0.432
Zn 0.923 0.011 0.752
Si 0.701 0.359 0.988
Si 0.056 0.674 0.327
Si 0.961 0.626 0.663
Cu 0.399 0.975 0.744
Se 0.814 0.107 0.011
Se 0.163 0.950 0.324
Se 0.098 0.899 0.654
Cl 0.266 0.840 0.031
Cl 0.834 0.541 0.063
Cl 0.354 0.373 0.981
Cl 0.444 0.237 0.160
Cl 0.681 0.839 0.174
Cl 0.142 0.533 0.249
Cl 0.766 0.211 0.395
Cl 0.709 0.613 0.325
Cl 0.196 0.563 0.415
Cl 0.809 0.823 0.486
Cl 0.314 0.178 0.507
Cl 0.049 0.471 0.589
Cl 0.671 0.178 0.696
Cl 0.070 0.528 0.754
Cl 0.610 0.605 0.646
Cl 0.673 0.828 0.807
Cl 0.221 0.124 0.828
Cl 0.796 0.451 0.898
Na has 4 to 6 Se/Cl at 2.66–3.41 Å (uncounted ones from 3.24); Zn has 4 Se/Cl at 2.26–2.51 Å; Cu has 4 Se/Cl at 2.34–2.44 Å; Si has 4 Se/Cl at 2.02–2.22 Å.
Volume 27.21 Å³/atom. Energy +30.1 meV/atom.

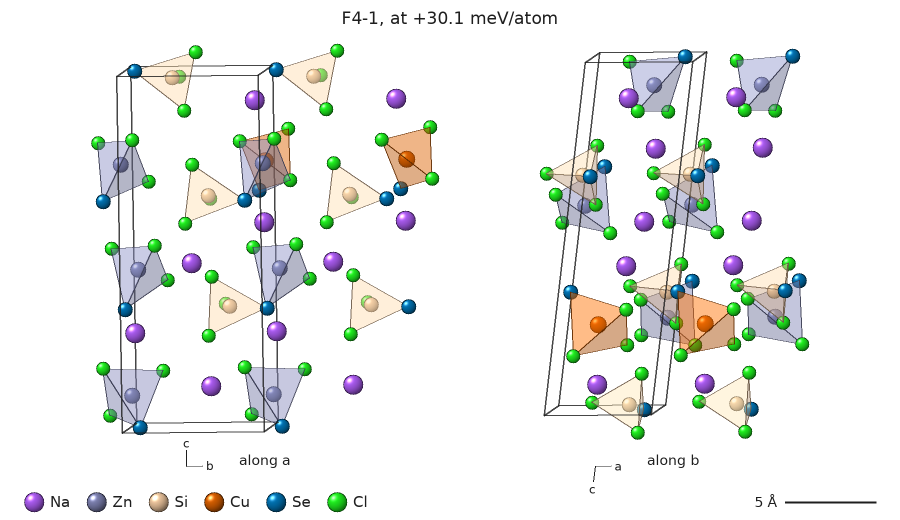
F4-1, at +30.1 meV/atom, seen along a (left) and along b (right), with its conventional cell outlined. Polyhedra are drawn round Zn, Cu and Si, and the bonds of Na are left out.

The special quasirandom structure of F4, relaxed:
P1; a 5.800, b 7.865, c 19.199, α 90.7, β 96.4, γ 98.2
Na 0.387 0.544 0.104
Na 0.629 0.049 0.262
Na 0.634 0.461 0.463
Na 0.585 0.982 0.588
Na 0.507 0.394 0.793
Zn 0.523 0.993 0.077
Zn 0.017 0.027 0.431
Zn 0.901 0.972 0.767
Si 0.745 0.339 0.988
Si 0.045 0.669 0.326
Si 0.938 0.621 0.662
Cu 0.487 0.953 0.905
Se 0.810 0.074 0.993
Se 0.154 0.944 0.319
Se 0.076 0.891 0.662
Cl 0.269 0.808 0.002
Cl 0.884 0.485 0.077
Cl 0.403 0.383 0.974
Cl 0.411 0.200 0.145
Cl 0.667 0.819 0.161
Cl 0.135 0.520 0.248
Cl 0.764 0.210 0.387
Cl 0.689 0.605 0.321
Cl 0.180 0.572 0.418
Cl 0.775 0.824 0.484
Cl 0.309 0.174 0.507
Cl 0.017 0.469 0.583
Cl 0.661 0.154 0.715
Cl 0.057 0.510 0.753
Cl 0.577 0.573 0.653
Cl 0.646 0.784 0.822
Cl 0.210 0.106 0.842
Cl 0.885 0.461 0.906
Na has 5 or 6 Se/Cl at 2.65–3.40 Å (uncounted ones from 3.25); Zn has 4 Se/Cl at 2.28–2.48 Å; Cu has 4 Se/Cl at 2.37–2.56 Å; Si has 4 Se/Cl at 2.04–2.18 Å.
Volume 26.09 Å³/atom. Energy +34.9 meV/atom.

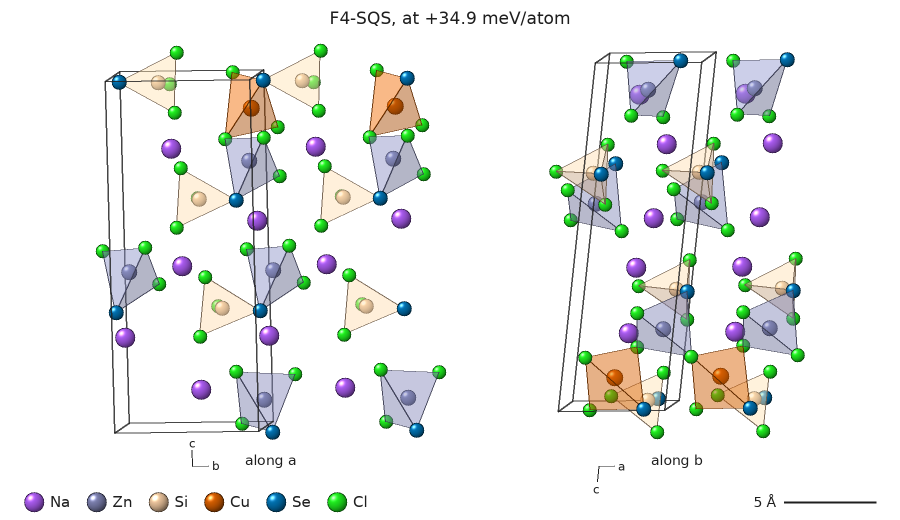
F4-SQS, at +34.9 meV/atom, seen along a (left) and along b (right), with its conventional cell outlined. Polyhedra are drawn round Zn, Cu and Si, and the bonds of Na are left out.

## Competing phases

308 phases of these elements were relaxed in the same potential. They are known or predicted structures, some with an element swapped. The lowest mixture of them with the composition Na5Zn3CuSi3Se3Cl18, by shares of the atoms, with formation energies in eV per atom:
0.2424 of NaCl (Fm-3m), -2.0527
0.0379 of Cu3Se2 (P-421m), -0.2229
0.1515 of ZnSe (F-43m), -0.9078
0.1061 of Na2ZnCl4 (Pnma), -1.7600
0.0076 of Cu (Fm-3m), 0.0000
0.4545 of SiCl4 (Pa-3), -1.3540
The mixture's formation energy is -1.4457 and that of the lowest state of Na5Zn3CuSi3Se3Cl18 is -1.3696 eV per atom, so the crystal lies 76.2 meV/atom above the mixture at 0 K, without zero-point energy. At 0 K in this potential, Na5Zn3CuSi3Se3Cl18 is unstable against decomposition into NaCl, Cu3Se2, ZnSe, Na2ZnCl4, Cu and SiCl4. A competing phase that the list lacks would raise that height.

Other phases, with the space group that each started in, its formation energy in eV per atom and its height in meV per atom above that mixture's plane:
SiCl4 (P21/c) -1.354, 0
ZnSe (P63mc) -0.907, +1
SiCl4 (C2/c) -1.353, +1
ZnSe (P63mc) -0.905, +3
Cu (P63/mmc) 0.003, +3
Cu (P63/mmc) 0.008, +8
Cu9Se5 (P1) -0.189, +10
Cu9Se5 (C2) -0.189, +10
Cu8SiSe6 (Pmn21) -0.283, +11
Cu7Se4 (Pnma) -0.190, +12
Cu2Se (P43212) -0.172, +13
ZnCu2SiSe4 (I-4) -0.555, +14
Na6ZnCl8 (Fm-3m) -1.900, +16
Na2ZnCl4 (Fd-3m) -1.744, +16
ZnCu2SiSe4 (Pmn21) -0.552, +17
ZnCu2SiSe4 (I-42m) -0.548, +22
Cu5Si2Se7 (C2) -0.398, +34
Na2ZnCl4 (Pna21) -1.726, +34
Cu3SiSe4 (I-42m) -0.377, +35
ZnCl2 (P42/nmc) -1.333, +36
ZnCl2 (I-42d) -1.332, +38
ZnCl2 (P21/c) -1.332, +38
ZnCl2 (Pna21) -1.330, +40
NaZnCl3 (C2/c) -1.602, +41
Na2ZnCl4 (Pbam) -1.719, +41
Cu5Si2Se7 (Cc) -0.390, +41
Cu2SiSe3 (Cc) -0.413, +43
Cu2SiSe3 (Cmc21) -0.411, +45
Cu3Se2 (P4mm) -0.174, +48
Cu2SiSe3 (Imm2) -0.402, +55
Cu13Se8 (F-43m) -0.156, +56
Cu13Si (P-1) -0.020, +57
ZnCu15 (P4/mmm) -0.021, +58
ZnCu14 (C2/m) -0.022, +62
ZnCu15 (P-6m2) -0.014, +65
NaCl (P63/mmc) -1.983, +69
ZnCu11 (P2/m) -0.027, +78
Na6CuCl8 (Fm-3m) -1.753, +80
ZnCu10 (C2/m) -0.030, +85
CuSe (Cmcm) -0.193, +86
Cu27Se20 (R3m) -0.151, +86
CuSe (P63/mmc) -0.189, +90
Na2CuCl3 (Pnma) -1.516, +90
Zn2SiSe4 (I-42m) -0.739, +91
Cu8Si (I4/mmm) -0.022, +96
Zn3CuSe4 (P-43m) -0.654, +97
NaCu6Se4 (I4/mmm) -0.348, +98
SiCl3 (C2/m) -1.237, +99
SiCl3 (R-3) -1.237, +99
SiCl3 (Pnma) -1.237, +100
Cu25Se26 (Pm) -0.183, +101
Cu7Si (Fm-3m) -0.031, +102
ZnCu8 (I4/mmm) -0.037, +103
NaCuCl2 (R-3m) -1.279, +104
ZnCu7 (Fm-3m) -0.041, +116
CuCl (F-43m) -0.595, +118
CuCl (P63mc) -0.595, +118
CuCl (R3m) -0.594, +118
Cu13Si2 (P-1) -0.021, +121
ZnCuSe2 (R3m) -0.467, +127
Si3Cl8 (F-43c) -1.201, +127
NaCu4Se3 (P4/mmm) -0.416, +128
Zn2Cu13 (P-1) -0.040, +128
Cu9Se8 (Cm) -0.134, +129
Cu9Se8 (P1) -0.134, +129
NaCu8Se6 (R-3) -0.271, +130
ZnCu14Si (Amm2) -0.015, +131
NaCu5Se3 (Pmma) -0.351, +133
ZnCu6 (R-3) -0.047, +133
NaCu3Se2 (C2/m) -0.495, +138
Cu5Si (P-62m) -0.040, +138
NaCu4Se4 (P-3m1) -0.404, +141
Cu6Si (R-3m) -0.010, +142
Cu4Si (P213) -0.071, +143
Cu9Se10 (P3m1) -0.142, +151
ZnCu5 (C2/m) -0.055, +154
ZnCu2Se3 (Cc) -0.333, +155
Na3Cu8Se6 (C2/m) -0.511, +159
CuSe (F-43m) -0.117, +162
Cu15Si4 (I-43d) -0.063, +162
Zn2Cu9 (C2/m) -0.060, +169
Na2Cu2Cl5 (Ima2) -1.215, +173
Cu4Si (I4/m) -0.040, +174
Zn3Cu13 (P-6m2) -0.062, +174
ZnCu6 (R-3) -0.005, +174
Cu3Se2Cl (Cc) -0.248, +176
CuCl (I4/m) -0.536, +176
Cu13Cl15 (Cm) -0.587, +177
Cu4Se3Cl (Pmn21) -0.203, +184
Cu3Se2Cl2 (P-1) -0.382, +185
ZnCu4 (I4/m) -0.065, +186
Na2Cu4Se3 (C2/m) -0.594, +188
Cu2SeCl (I-42d) -0.307, +189
SiSe2 (P21/c) -0.527, +200
NaCu2Se2 (P-3m1) -0.558, +201
Na2Cu5Se4 (Cmcm) -0.485, +205
Zn2Cu7 (P42/mnm) -0.073, +207
NaCu3Se3 (R-3) -0.414, +208
SiSe2 (Ibam) -0.516, +212
Cu16Cl19 (Cm) -0.562, +212
Cu10Si3 (P63) -0.033, +213
Cu3Si (Pmmn) -0.049, +217
CuSe2 (Pa-3) -0.154, +218
Cu3Si (Cmcm) -0.047, +220
Cu7Si2 (P-3m1) -0.016, +221
CuSe2 (Pnnm) -0.149, +222
NaCu2Se2 (I4/mmm) -0.537, +222
NaCuCl3 (P21/c) -1.168, +224
Cu4Se5Cl (Pmmn) -0.197, +224
Cu3Cl4 (I-42m) -0.590, +225
SiSe2 (I4/mcm) -0.502, +226
ZnCu6Si (P-6m2) -0.065, +226
NaCuCl3 (P-1) -1.164, +228
Cu3Si (P63/mmc) -0.039, +228
Zn3Cu12Si (P4/mmm) -0.072, +230
ZnCu3 (I4/mmm) -0.084, +230
Zn4Cu15Si (P4/mmm) -0.074, +231
ZnCu3 (Pm-3m) -0.083, +231
ZnCu3 (P63/mmc) -0.082, +232
Cu5Cl7 (P-1) -0.591, +240
Na3Cu4Se4 (Pbam) -0.692, +242
Zn2Cu7 (P-62m) -0.029, +250
Na3Cu2Cl7 (Ccce) -1.250, +252
Zn2Cu8Si (C2/m) -0.069, +257
Zn3Cu8 (C2/m) -0.085, +259
NaCu2Cl4 (P-42m) -0.938, +259
Cu10Si3 (P63/m) 0.017, +264
SiCl2 (P212121) -1.040, +266
CuSe2 (C2/m) -0.104, +267
Na2Si2Se5 (Cmcm) -0.865, +277
CuSeCl (Cmce) -0.380, +280
SiCl2 (C2/c) -1.025, +281
Zn2Cu5 (C2/c) -0.077, +283
Zn3Cu7 (C2/m) -0.088, +290
CuSe2Cl (P21/c) -0.337, +298
Na2Zn2Se3 (C2/c) -1.064, +300
NaCuSe (P63/mmc) -0.775, +304
NaCuSe (P4/nmm) -0.773, +306
Cu2Cl3 (Imm2) -0.547, +308
Cu2Cl3 (R-3c) -0.541, +314
CuCl2 (C2/m) -0.626, +324
ZnCu2 (Cmmm) -0.091, +329
Na2SiSe3 (P21/c) -1.019, +331
Zn3Cu8Si (P1) -0.068, +335
Zn2Cu6Si (C2/m) -0.063, +336
Na4Zn3Se5 (Pnma) -1.098, +342
NaSiSe2 (P-1) -0.873, +343
Na2Zn2Se3 (P43212) -1.016, +348
Na2Cu2Se3 (C2/m) -0.653, +351
CuSe3Cl (Pmna) -0.267, +352
Na4Si2Se5 (P-1) -1.055, +367
Zn3Cu5 (Cmmm) -0.096, +376
Na6Si2Se7 (C2/c) -1.097, +378
Zn2Cu5Si (I4/mmm) -0.069, +379
ZnCu2 (P-3m1) -0.040, +380
Na3SiSe4 (P21/c) -1.029, +388
NaCuSe2 (P21/c) -0.558, +390
Na4SiSe4 (P-43n) -1.143, +414
Zn2Cu3 (Fdd2) -0.087, +416
Na4Cu3Cl12 (Im-3) -1.047, +418
Na2ZnSe2 (P21/c) -1.124, +422
Na2ZnSe2 (Ibam) -1.123, +423
Na4SiSe4 (Pnma) -1.134, +423
Na4SiSe4 (P-421c) -1.132, +425
NaCuSe4 (P212121) -0.393, +426
Na3Cu2Se4 (C2/m) -0.714, +426
Na3SiSe3 (P21/c) -1.112, +428
Zn3Cu6Si (P21/m) -0.055, +429
Na2SiSe4 (C2/m) -0.805, +431
Zn5Cu7 (C2/m) -0.090, +434
Zn3Cu4 (Immm) -0.103, +436
Na4Cl3 (R-3m) -1.705, +438
NaCu9Si3 (C2/m) -0.003, +449
NaCu9Si4 (I4/mcm) -0.044, +452
Zn4Cu5 (I4/mmm) -0.088, +471
Na2CuSe3 (Pnma) -0.666, +505
CuSe6Cl2 (P-1) -0.182, +506
ZnCu (Pm-3m) -0.121, +508
ZnCu (Cmmm) -0.121, +508
NaCuCl4 (P21/c) -0.888, +508
Na2CuSe2 (Cmc21) -0.769, +526
Na3CuSe2 (R-3c) -1.000, +526
Zn5Cu6Si (Cmmm) -0.082, +532
Zn6Cu7 (R-3m) -0.040, +541
ZnCu (P-6m2) -0.077, +552
Se (P3221) 0.000, +557
Se (P3121) 0.000, +557
Na6ZnSe4 (P63mc) -1.213, +566
Na3CuSe4 (Immm) -0.715, +568
Zn2Cu3Si (P63/mmc) -0.026, +572
NaSe3 (C2/c) -0.515, +573
Se (P21/c) 0.020, +577
Na2Se5 (Pnma) -0.583, +581
NaSe2 (I-42d) -0.683, +582
Na4ZnSe3 (Cc) -1.121, +585
Na2Se3 (Pnma) -0.814, +592
Zn6Cu5 (Immm) -0.082, +604
Zn5Cu4 (I4/mmm) -0.092, +607
NaSe3 (C2) -0.478, +610
NaSe (P63/mmc) -0.998, +620
Zn4Cu3 (P63/m) -0.096, +623
Na2Se5 (P212121) -0.537, +627
NaSe (P-62m) -0.989, +630
Na2Se3 (Cmc21) -0.776, +631
ZnCl4 (C2/m) -0.752, +641
Zn7Cu5 (C2/m) -0.079, +655
Zn8Cu5 (I-43m) -0.117, +658
Zn3Cu2 (Fdd2) -0.070, +685
Zn5Cu3 (P4/mmm) -0.091, +695
Na2Se (Fm-3m) -1.264, +708
NaZn6Cu6 (Immm) -0.060, +727
Na5Se3 (I4/mcm) -1.149, +735
Na2Se (P21/c) -1.232, +740
Na2Se (Pnma) -1.232, +740
Zn35Cu17 (P1) -0.106, +741
Zn2Cu (Pnma) -0.096, +743
CuSe2Cl6 (P-1) -0.322, +753
Se3Cl2 (P21/c) -0.134, +771
Se2Cl (Pnma) -0.073, +774
Na6Cu16Si7 (Fm-3m) -0.028, +784
Zn2Cu (Ibam) -0.045, +794
Zn5Cu2 (C2/c) -0.086, +813
Zn7Cu3 (C2/m) -0.068, +813
NaZn7Cu5 (Imm2) -0.068, +815
Zn2Cu (Fddd) -0.020, +819
Zn5Cu2 (P63/mmc) -0.077, +822
SeCl (Fdd2) -0.167, +824
SeCl (P21/c) -0.166, +825
SeCl (Aea2) -0.162, +829
NaCl3 (Pnma) -0.908, +831
Se5Cl3 (P1) -0.051, +832
NaCl3 (R-3m) -0.887, +852
Zn3Cu (P63/mmc) -0.087, +856
Zn3Cu (Pm-3n) -0.057, +886
Zn3Cu (P-6m2) -0.054, +890
NaZn8Cu4 (I4/mmm) -0.079, +901
ZnCl6 (P-1) -0.498, +904
Zn7Cu2 (P-31m) -0.027, +952
NaCu2Si (R-3m) 0.020, +956
Zn13Cu3 (Amm2) -0.057, +965
Zn4Cu (I4/m) -0.032, +975
SeCl4 (C2/c) -0.274, +978
Zn5Cu (P-62m) -0.060, +989
NaCu2Si2 (I4/mmm) 0.037, +1000
NaZn9Cu3 (C2/m) -0.068, +1010
NaCl5 (Cm) -0.598, +1037
Zn7Cu (P-6m2) -0.043, +1058
Si (Fd-3m) 0.000, +1068
Si (P63/mmc) 0.014, +1082
NaZn9Cu2 (I41/amd) -0.054, +1113
Zn8Cu (I4/mmm) 0.000, +1119
Zn15Cu (P-6m2) -0.017, +1163
Si (P63/mmc) 0.103, +1171
NaCuSi (I4/mmm) -0.018, +1231
Zn (P63/mmc) 0.000, +1258
Na3Si34 (R-3m) 0.062, +1261
Zn (R-3m) 0.007, +1266
Zn (Fm-3m) 0.026, +1284
Na5Si34 (R-3m) 0.036, +1310
NaZn13 (Fm-3c) -0.043, +1317
Na4Si23 (Pm-3n) 0.023, +1329
Na3Si17 (Fd-3m) 0.023, +1332
Na2Cu2Si (R-3m) 0.050, +1336
NaZn11 (I41/amd) -0.035, +1342
NaSi6 (Cmcm) 0.057, +1354
NaZn12 (I4/mmm) -0.007, +1361
Na2Zn17 (R-3m) -0.015, +1393
NaZn6 (I4/mcm) -0.036, +1425
Cl2 (Cmce) 0.000, +1426
Na3Zn16 (P4/nnc) -0.050, +1433
Na2Zn11 (Pm-3) -0.032, +1446
NaZn2Si2 (I4/mmm) -0.007, +1460
NaZn5 (P6/mmm) -0.012, +1484
Cl2 (P42/ncm) 0.080, +1506
Na2Zn7 (R-3m) -0.008, +1567
Na3Zn11 (Immm) 0.020, +1582
NaZn3 (P63/mmc) -0.006, +1607
NaZn2 (Cmcm) -0.004, +1728
NaZn2 (Fd-3m) 0.003, +1735
NaSi (C2/c) -0.019, +1855
NaSi (P21/c) -0.019, +1855
NaSi (P-43n) -0.016, +1858
Na2Zn3 (Immm) 0.038, +1865
Na2ZnSi (P63/mmc) -0.039, +1882
Na2ZnSi (Cmcm) -0.036, +1886
Na6Zn7 (R-3m) 0.043, +1958
Na6ZnSi2 (C2/m) -0.002, +2162
Na2Si (R-3m) 0.036, +2178
Na9Si4 (P63/mmc) 0.065, +2249
Na13Si4 (Pbam) 0.058, +2358
Na8Zn (I4/mmm) 0.050, +2572
Na15Zn (P-6m2) 0.035, +2626
Na (I-43d) 0.000, +2680
Na (P63/mmc) 0.000, +2680
Na (Im-3m) 0.000, +2680

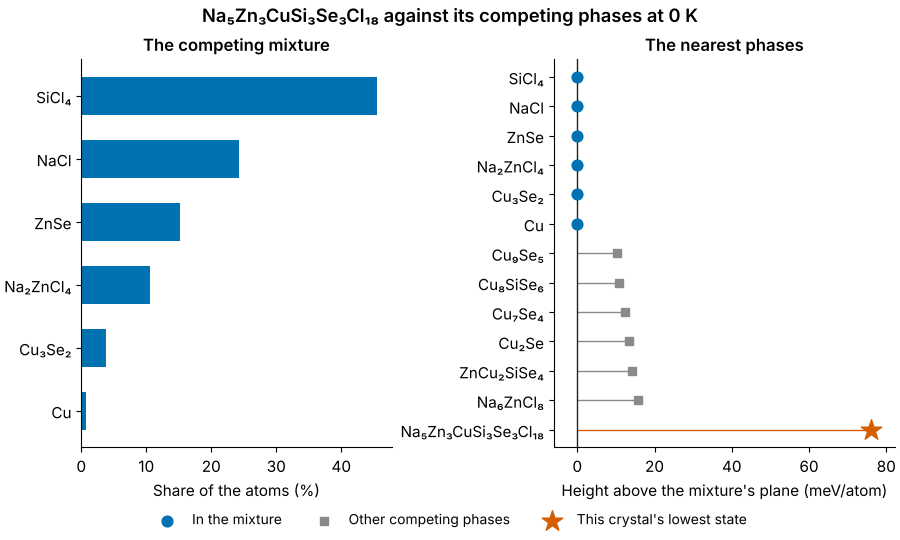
At 0 K the lowest state of Na5Zn3CuSi3Se3Cl18 lies 76.2 meV/atom above the lowest mixture of the competing phases that were tried, which by shares of the atoms is 45% SiCl4, 24% NaCl, 15% ZnSe, 11% Na2ZnCl4, 3.8% Cu3Se2 and 0.8% Cu. On the right, the lowest form of each nearby phase is set against a plane through the mixture's energies.

## The polymorphs against temperature

A polymorph is one ordered structure, or one framework with all its orderings, and states of nearly the same structure count as one. Its free energy is its static energy, with the free energy of its own orderings if it has any, plus harmonic vibrations, which for a framework are interpolated between those of up to three orderings. The symmetry copies of a framework's lowest ordering don't count as entropy in it, though some may remain where its symmetry wasn't found. Polymorphs don't mix: at each temperature the crystal takes the one of lowest free energy. The harmonic estimate flatters floppy frameworks, above all when hot, and knows nothing of melting. Orderings are worked out for only a few frameworks at most, so any other polymorph has no entropy of mixing, and its free energy is an upper bound.

The polymorphs in order of free energy at 300 K, with the space group (at a tolerance of its own, so it can differ from the other tables') and the volume in Å³/atom of the lowest state, and the energy in meV per atom above the products: static, and then the free energy at 100, 300, 600 and 900 K:
F1, P1, 25.65: +76.2; +73.5, +75.2, +112.1, +146.4 (orderings of one framework)
S5, P1, 26.62: +80.0; +76.7, +77.4, +112.5, +145.1
F2, P1, 26.56: +79.7; +76.6, +77.4, +112.8, +145.5 (orderings of one framework)
S20, P1, 26.70: +82.2; +78.2, +77.5, +110.6, +141.1 (its lowest state is S19)
F3, P1, 26.50: +79.8; +76.6, +77.6, +113.2, +145.4 (orderings of one framework)
S4, P1, 26.68: +80.0; +76.9, +77.8, +113.4, +146.4
S16, P1, 26.75: +81.9; +78.2, +78.1, +112.1, +143.4
S13, P1, 25.84: +81.7; +78.1, +78.4, +113.0, +144.9
S7, P1, 26.69: +80.2; +77.3, +78.5, +114.6, +148.1
S14, P1, 25.85: +81.8; +78.3, +78.9, +114.0, +146.5
S10, P1, 25.98: +80.7; +77.9, +79.5, +116.1, +150.1
S15, P1, 26.09: +81.9; +78.7, +79.6, +115.0, +147.7 (vibrations borrowed from the most alike state)
S25, P1, 25.91: +82.7; +79.1, +79.6, +114.5, +146.7
S40, P1, 27.12: +83.7; +80.0, +79.9, +113.9, +145.3
S11, P1, 25.82: +80.9; +78.2, +80.0, +117.0, +151.3
S66, P1, 26.94: +85.6; +81.7, +81.1, +114.4, +145.1
S78, P1, 28.43: +86.8; +82.5, +81.3, +113.6, +143.3
S65, P1, 26.58: +85.5; +81.6, +81.4, +115.2, +146.4
S113, P1, 28.23: +89.0; +84.6, +83.2, +115.2, +144.7
S167, P1, 28.86: +91.0; +86.9, +86.0, +118.7, +148.9 (vibrations borrowed from the most alike state)
S818, P1, 28.07: +102.9; +99.9, +101.1, +137.1, +170.5 (vibrations borrowed from the most alike state)

Would Na5Zn3CuSi3Se3Cl18 split into other compounds? At each temperature in K, its lowest polymorph, that polymorph's free energy in meV per atom above the products', so that it splits where this is positive, and the reaction:
0 (static): S1, +76.2; 4 Na5Zn3CuSi3Se3Cl18 → 16 NaCl + Cu3Se2 + 10 ZnSe + 2 Na2ZnCl4 + Cu + 12 SiCl4
100: F1, +73.5; 4 Na5Zn3CuSi3Se3Cl18 → 16 NaCl + 10 ZnSe + 2 Na2ZnCl4 + Cu + Cu3Se2 + 12 SiCl4
200: F1, +72.1; 10 Na5Zn3CuSi3Se3Cl18 → 40 NaCl + 25 ZnSe + 5 Na2ZnCl4 + Cu + 30 SiCl4 + Cu9Se5
300: F1, +75.2; 10 Na5Zn3CuSi3Se3Cl18 → 40 NaCl + 25 ZnSe + 5 Na2ZnCl4 + Cu + Cu9Se5 + 30 SiCl4 (gas)
450: F1, +94.1; 10 Na5Zn3CuSi3Se3Cl18 → 40 NaCl + 25 ZnSe + 5 Na2ZnCl4 + Cu + Cu9Se5 + 30 SiCl4 (gas)
600: S20, +110.6; 10 Na5Zn3CuSi3Se3Cl18 → 40 NaCl + 25 ZnSe + 5 Na2ZnCl4 + Cu + Cu9Se5 + 30 SiCl4 (gas)
750: S20, +126.1; 10 Na5Zn3CuSi3Se3Cl18 → 40 NaCl + 25 ZnSe + 5 Na2ZnCl4 + Cu + Cu9Se5 + 30 SiCl4 (gas)
900: S20, +141.1; 10 Na5Zn3CuSi3Se3Cl18 → 40 NaCl + 25 ZnSe + 5 Na2ZnCl4 + Cu + Cu9Se5 + 30 SiCl4 (gas)

In this potential, at 100 K Na5Zn3CuSi3Se3Cl18 is unstable, and would split into Cu, Cu3Se2, Na2ZnCl4, NaCl, SiCl4 and ZnSe; at 200 K it is unstable, and would split into Cu, Cu9Se5, Na2ZnCl4, NaCl, SiCl4 and ZnSe; at 300, 450, 600, 750 and 900 K it is unstable, and would split into Cu, Cu9Se5, Na2ZnCl4, NaCl, ZnSe and SiCl4 gas. The products are the lowest mixture of the competing phases at each temperature, as ordered harmonic solids or ideal gases at 1 bar. There are no liquids, so a temperature at which a gas appears is rough. They form no solid solutions, which flatters a hot crystal. Nothing here says how fast it would split. Among the products at 0 K, SiCl4 came from a known structure with an element swapped. At 300 K, the form of Cu9Se5 that is used had over 1% of imaginary modes in a small supercell, so the products' free energy is rough.

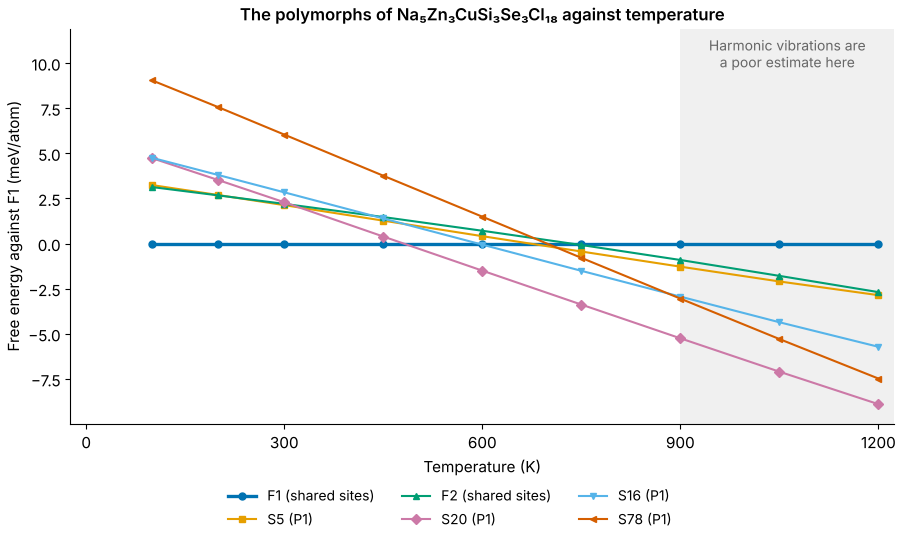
The free energies of the 6 polymorphs that come nearest to the lowest at some temperature up to 900 K, each with harmonic vibrations and any orderings of its own. The lowest is F1 from 100 to 450 K and S20 from 600 to 900 K. The next is S5 at 300 K, 2.1 meV/atom higher, and S78 at 900 K, 2.2 meV/atom higher.

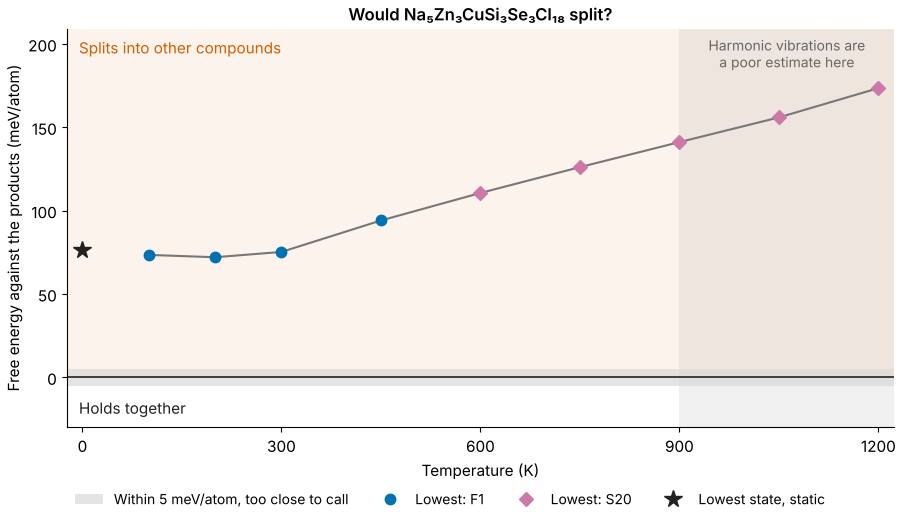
The free energy of the lowest polymorph against the lowest products at each temperature, in the learned potential with harmonic vibrations on both sides. It lies at +75.2 meV/atom at 300 K and +141.1 at 900 K. The products are Cu, Cu9Se5, Na2ZnCl4, NaCl, ZnSe and SiCl4 gas at 300 K, and the same at 900 K. By 1200 K they are Cu, Cu9Se5, NaCl, ZnSe, SiCl4 gas and ZnCl2 gas. They form no solid solutions, and nothing is allowed to melt.
